# Local structure and the atoms' vibrations: Se4Si3Cl4, polymorph S1

The nominal charges in Se4Si3Cl4 are Se +4, Si -4 and Cl -1.

The phonons here are calculated in the learned interatomic potential that was used for the structure search.

Total scattering and X-ray absorption fine structure see distances between atoms, blurred by vibration. Neighbours tend to move together, so the blur is less than their separate motions would give. For two atoms joined by the unit vector d, the mean square relative displacement is σ² = d·U₁·d + d·U₂·d − 2⟨(d·u₁)(d·u₂)⟩, where U is an atom's own mean square displacement and the last term is summed over all the phonons with their phases.

## Polymorph S1

The phonons are the learned potential's, from a supercell of 1606 atoms and a mesh of 12×10×6 wave vectors. Distances are those of its static structure, with no thermal expansion.

### Near contacts

Each row is a set of contacts that symmetry makes equal, in the first shell of its two elements. Two elements are listed if their shortest distance is within 1.25 times the larger of their nearest-neighbour distances. A shell ends at the widest gap in their distances that begins within 1.35 times the shortest. σ² is in Å². The last column is the share of the two atoms' separate motion at 300 K that their moving together removes.

| Pair | Length (Å) | In the primitive cell | σ² at 20 K | σ² at 100 K | σ² at 200 K | σ² at 300 K | σ² at 450 K | σ² at 600 K | Correlation |
| --- | --- | --- | --- | --- | --- | --- | --- | --- | --- |
| Si–Cl | 2.015 | 2 | 0.0018 | 0.0018 | 0.0019 | 0.0021 | 0.0026 | 0.0031 | 96% |
| Si–Cl | 2.015 | 2 | 0.0018 | 0.0018 | 0.0019 | 0.0021 | 0.0026 | 0.0031 | 97% |
| Si–Cl | 2.015 | 2 | 0.0018 | 0.0018 | 0.0019 | 0.0021 | 0.0026 | 0.0031 | 97% |
| Si–Cl | 2.016 | 2 | 0.0018 | 0.0018 | 0.0019 | 0.0021 | 0.0026 | 0.0031 | 97% |
| Si–Se | 2.267 | 2 | 0.0020 | 0.0020 | 0.0023 | 0.0028 | 0.0038 | 0.0048 | 93% |
| Si–Se | 2.270 | 2 | 0.0020 | 0.0020 | 0.0023 | 0.0029 | 0.0038 | 0.0048 | 92% |
| Si–Se | 2.272 | 2 | 0.0020 | 0.0020 | 0.0023 | 0.0028 | 0.0037 | 0.0047 | 93% |
| Si–Se | 2.275 | 2 | 0.0020 | 0.0020 | 0.0023 | 0.0028 | 0.0038 | 0.0048 | 89% |
| Si–Se | 2.275 | 2 | 0.0020 | 0.0020 | 0.0023 | 0.0028 | 0.0038 | 0.0048 | 94% |
| Si–Se | 2.276 | 2 | 0.0020 | 0.0020 | 0.0023 | 0.0028 | 0.0037 | 0.0047 | 91% |
| Si–Se | 2.277 | 2 | 0.0020 | 0.0020 | 0.0023 | 0.0028 | 0.0038 | 0.0048 | 92% |
| Si–Se | 2.278 | 2 | 0.0020 | 0.0021 | 0.0024 | 0.0029 | 0.0038 | 0.0049 | 89% |

Where a shell is narrow, a measurement sees its thermal σ² and the static variance of its lengths added together. By kind, and split at any gap of over 0.2 Å, these are:

| Pair | Contacts in the primitive cell | Mean length (Å) | Static variance (Å²) | Thermal σ² at 20 K (Å²) | At 300 K | Range of lengths (Å) | Range of σ² at 300 K |
| --- | --- | --- | --- | --- | --- | --- | --- |
| Si–Cl | 8 | 2.015 | 0.0000 | 0.0018 | 0.0021 | 2.015 to 2.016 | 0.0021 to 0.0021 |
| Si–Se | 16 | 2.274 | 0.0000 | 0.0020 | 0.0028 | 2.267 to 2.278 | 0.0028 to 0.0029 |

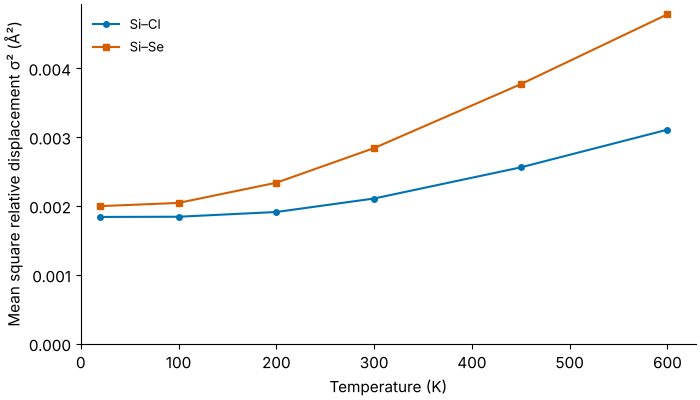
The mean σ² of each kind of near contact in S1. A stiff bond has a small value that rises slowly.

### Pair distribution

Every pair within 13.5 Å adds a Gaussian of variance σ² at its distance. With ρᵢⱼ(r) the pairs of two elements per Å and per atom, each counted from both of its atoms, ρ the atoms per Å³ and w an element's weight, G(r) = Σ wᵢ·wⱼ·ρᵢⱼ(r)/(⟨w⟩²·r) − 4πr·ρ. Here ρ = 1/27.190. For X-rays w is taken as the atomic number, and for neutrons it is the natural element's scattering length in pymatgen's table. At 300 K, in 1/Å²:

| r (Å) | X-rays | neutrons |
| --- | --- | --- |
| 1.20 | −0.55 | −0.55 |
| 1.30 | −0.60 | −0.60 |
| 1.40 | −0.65 | −0.65 |
| 1.50 | −0.69 | −0.69 |
| 1.60 | −0.74 | −0.74 |
| 1.70 | −0.79 | −0.79 |
| 1.80 | −0.83 | −0.83 |
| 1.90 | −0.81 | −0.78 |
| 2.00 | 0.50 | 1.18 |
| 2.10 | −0.69 | −0.57 |
| 2.20 | 0.79 | 0.10 |
| 2.30 | 2.93 | 1.39 |
| 2.40 | −0.84 | −0.95 |
| 2.50 | −1.15 | −1.15 |
| 2.60 | −1.20 | −1.20 |
| 2.70 | −1.25 | −1.24 |
| 2.80 | −1.25 | −1.26 |
| 2.90 | −1.21 | −1.23 |
| 3.00 | −1.30 | −1.28 |
| 3.10 | −1.29 | −1.08 |
| 3.20 | −0.84 | 0.21 |
| 3.30 | −0.37 | 1.35 |
| 3.40 | −0.01 | 0.65 |
| 3.50 | 1.55 | 0.94 |
| 3.60 | 2.44 | 1.59 |
| 3.70 | 2.89 | 2.02 |
| 3.80 | 3.44 | 2.37 |
| 3.90 | 2.96 | 2.06 |
| 4.00 | 1.41 | 1.13 |
| 4.10 | 0.49 | 0.47 |
| 4.20 | 0.14 | 0.11 |
| 4.30 | −0.06 | −0.11 |
| 4.40 | −0.11 | −0.20 |
| 4.50 | −0.11 | −0.24 |
| 4.60 | −0.19 | −0.33 |
| 4.70 | −0.39 | −0.50 |
| 4.80 | −0.80 | −0.80 |
| 4.90 | −1.16 | −1.06 |
| 5.00 | −1.29 | −1.16 |
| 5.10 | −1.34 | −1.19 |
| 5.20 | −1.34 | −1.19 |
| 5.30 | −1.23 | −1.12 |
| 5.40 | −0.91 | −0.94 |
| 5.50 | −0.40 | −0.64 |
| 5.60 | −0.17 | −0.47 |
| 5.70 | −0.38 | −0.53 |
| 5.80 | −0.61 | −0.55 |
| 5.90 | −0.58 | −0.38 |
| 6.00 | −0.22 | 0.02 |
| 6.10 | 0.37 | 0.57 |
| 6.20 | 0.79 | 1.01 |
| 6.30 | 0.92 | 1.23 |
| 6.40 | 1.19 | 1.41 |
| 6.50 | 1.74 | 1.63 |
| 6.60 | 2.06 | 1.70 |
| 6.70 | 1.81 | 1.44 |
| 6.80 | 1.15 | 0.96 |
| 6.90 | 0.36 | 0.38 |
| 7.00 | −0.22 | −0.09 |
| 7.10 | −0.43 | −0.36 |
| 7.20 | −0.46 | −0.49 |
| 7.30 | −0.48 | −0.54 |
| 7.40 | −0.51 | −0.52 |
| 7.50 | −0.52 | −0.44 |
| 7.60 | −0.40 | −0.28 |
| 7.70 | −0.05 | 0.01 |
| 7.80 | 0.33 | 0.28 |
| 7.90 | 0.39 | 0.35 |
| 8.00 | 0.12 | 0.19 |

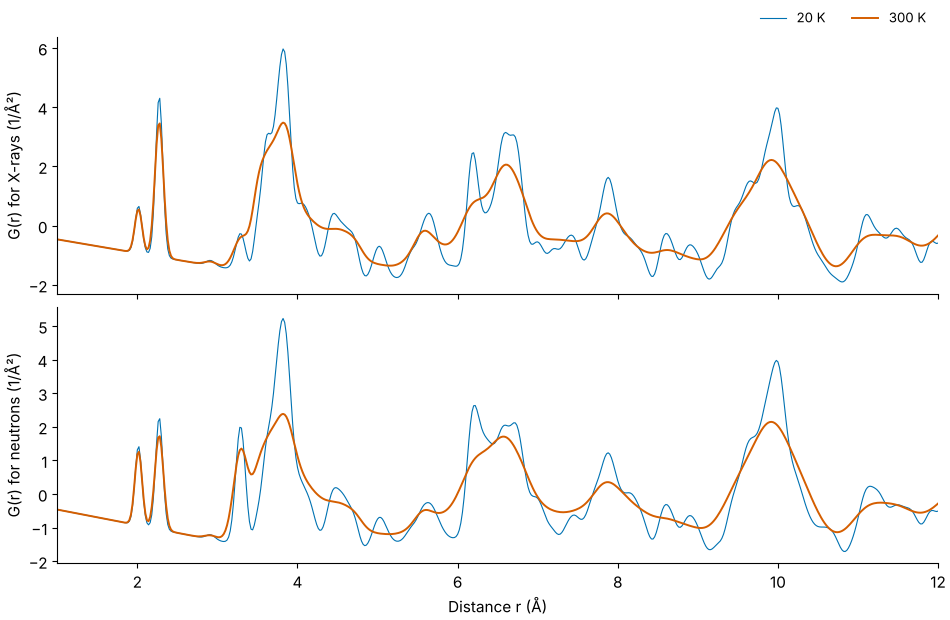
The reduced pair distribution function of S1 at 20 and 300 K, weighted for X-rays and for neutrons. The peaks' widths come from harmonic vibration alone, with no instrument's blur.

### Kinetic energies and isotopes

An atom's kinetic energy K is half of its share of every mode's energy, and its mean force constant is its mass times its mean square angular frequency. K exceeds the classical 3kT/2 by an amount that, when hot, goes as the force constant over the mass, so among one element's sites the stiffest draws the heavy isotopes most. Modes too soft to count elsewhere are given their classical energy here. For a nominal isotope one unit heavier than the element's mean mass m, whether or not it has one, ln β = (K/kT − 3/2)/(m + 1), to first order in the mass. For the first site below at 300 K that is (50.191/25.852 − 1.5)/(28.09 + 1) = 15.18×10⁻³. Between two phases at equilibrium the difference of their 1000 ln β is the vibrational part of the fractionation, per thousand. In the heaviest elements the nucleus's size matters more.

| Element | Atoms | Nearest neighbour (Å) | K at 20 K (meV) | K at 300 K | K at 600 K | Force constant (N/m) | 1000 ln β at 300 K | At 600 K |
| --- | --- | --- | --- | --- | --- | --- | --- | --- |
| Si | 2 | 2.270 | 35.588 | 50.191 | 83.576 | 273 | 15.18 | 4.00 |
| Si | 2 | 2.267 | 35.546 | 50.170 | 83.564 | 273 | 15.15 | 4.00 |
| Si | 2 | 2.015 | 42.198 | 55.870 | 86.916 | 431 | 22.73 | 6.22 |
| Cl | 2 | 2.015 | 16.779 | 43.008 | 79.807 | 129 | 4.49 | 1.19 |
| Cl | 2 | 2.016 | 17.083 | 43.037 | 79.819 | 130 | 4.52 | 1.20 |
| Cl | 2 | 2.015 | 17.241 | 43.072 | 79.838 | 131 | 4.56 | 1.21 |
| Cl | 2 | 2.015 | 16.958 | 43.039 | 79.822 | 130 | 4.52 | 1.20 |
| Se | 2 | 2.272 | 13.898 | 41.241 | 78.827 | 161 | 1.19 | 0.31 |
| Se | 2 | 2.275 | 13.830 | 41.222 | 78.818 | 160 | 1.18 | 0.31 |
| Se | 2 | 2.270 | 13.918 | 41.157 | 78.782 | 155 | 1.15 | 0.30 |
| Se | 2 | 2.267 | 13.994 | 41.187 | 78.798 | 157 | 1.17 | 0.30 |

## Limits

As a test, six supercells were drawn from the harmonic phonons' own distribution of displacements, with zero-point motion. This is the rms force that the harmonic constants miss in them, as a share of the whole, at the first of 100, 300 and 600 K where it passes 40%. The test's supercell is smaller than the phonons', and has harmonic constants of its own. A large share need not shift an element's mean frequency much.

| T (K) | All atoms of S1 | Si | Cl | Se |
| --- | --- | --- | --- | --- |
| 300 | 29% | 22% | 44% | 20% |
| 600 | 42% | 31% | 61% | 28% |

The motion is harmonic, so the peaks are symmetric. These values have no error bar of their own. In S1 42% of the rms force at 600 K isn't harmonic, so its values at that temperature and above are rough. For Cl in S1 44% of the rms force isn't harmonic at 300 K, so that element's motion is rough from there. No separate long-range electric term is added to the phonons, so the splitting of longitudinal from transverse optical modes is missing at Γ and rough near it.
